# Bound pairs of defects: ErCrInO5, polymorph F1

The nominal charges in ErCrInO5 are Er +3, Cr +6, In +1 and O -2.

Defects of opposite charge attract, and two antisites that undo each other can sit side by side. So the cheapest neutral exchanges or pairs of vacancies were put in one cell and relaxed, the first on its chosen site and the second on the nearest site of its kind. A vacancy near its own interstitial wasn't tried. Such a pair may heal, but where it doesn't it can be much cheaper than the two apart. Such a cell is neutral, but its dipole still meets its images. That is taken away as for two point charges, of the size that the two have when apart, in the static permittivity, and half of it joins the error bar, taken at their nominal charges if those are larger.

The supercell of 64 atoms, the settings of VASP's r²SCAN+rVV10+U, the formation energy and the crystal's chemical potentials are those of the native point defects. There the perfect cell's energy was −956.7696 eV, and the band edges gave E_v = 4.530 eV and a gap of 1.15 eV.

## The Cr-on-In antisite with the In-on-Cr antisite

The two sites are 3.20 Å apart in the perfect crystal. VASP printed this energy after each step of the relaxation, in eV, and then these last iterations.

```
   1 F= -.95110474E+03 E0= -.95110474E+03  d E =-.164123E-20  mag=    15.9976
   1 F= -.95510582E+03 E0= -.95510582E+03  d E =-.955106E+03  mag=    16.0029
   2 F= -.95547537E+03 E0= -.95547537E+03  d E =-.955475E+03  mag=    16.0020
   3 F= -.95559950E+03 E0= -.95559950E+03  d E =-.955599E+03  mag=    16.0014
   4 F= -.95563521E+03 E0= -.95563521E+03  d E =-.955635E+03  mag=    15.9994
   5 F= -.95566540E+03 E0= -.95566540E+03  d E =-.955665E+03  mag=    16.0002
   6 F= -.95566924E+03 E0= -.95566924E+03  d E =-.955669E+03  mag=    16.0000
   7 F= -.95567877E+03 E0= -.95567877E+03  d E =-.955679E+03  mag=    16.0003
   8 F= -.95567899E+03 E0= -.95567899E+03  d E =-.955679E+03  mag=    15.9997
   9 F= -.95568114E+03 E0= -.95568114E+03  d E =-.955681E+03  mag=    15.9998
  10 F= -.95568122E+03 E0= -.95568122E+03  d E =-.955681E+03  mag=    16.0004
  11 F= -.95568169E+03 E0= -.95568169E+03  d E =-.955682E+03  mag=    16.0002
   1 F= -.95568142E+03 E0= -.95568142E+03  d E =-.247145E-14  mag=    16.0000

       N       E                     dE             d eps       ncg     rms          rms(c)
...
DAV:   3    -0.955724983850E+03    0.21106E-01   -0.35587E-02  2200   0.129E+00    0.133E+00
DAV:   4    -0.955684541646E+03    0.40442E-01   -0.48764E-02  2184   0.169E+00    0.675E-01
DAV:   5    -0.955681383730E+03    0.31579E-02   -0.50270E-02  2240   0.109E+00    0.431E-01
DAV:   6    -0.955681670713E+03   -0.28698E-03   -0.10825E-02  2216   0.572E-01    0.308E-01
DAV:   7    -0.955681347467E+03    0.32325E-03   -0.47235E-03  1904   0.307E-01    0.189E-01
DAV:   8    -0.955681424113E+03   -0.76645E-04   -0.10459E-03  1240   0.216E-01
   1 F= -.95568142E+03 E0= -.95568142E+03  d E =-.247145E-14  mag=    16.0000

  free  energy   TOTEN  =      -955.68142411 eV
  energy  without entropy=     -955.68142411  energy(sigma->0) =     -955.68142411
```

With the other k-point the same atoms gave this.

```
   1 F= -.95572887E+03 E0= -.95572887E+03  d E =-.111676E-18  mag=    16.0000
```

Among the native defects, the two relaxed states gave these values.

| State | E_defect − E_perfect (eV) | Far atoms' constant (V) | E_corr (eV) | E_f against the pure elements, at E_F = 0 (eV) |
|---|---|---|---|---|
| Cr-on-In antisite at 0 | 6.839 | 0.000 | 0.000 | −2.83 |
| In-on-Cr antisite at 0 | −5.239 | 0.000 | 0.000 | 4.43 |

The pair's cell lies −955.6814 − (−956.7696) = 1.088 eV from the perfect one, and its largest force ended at 0.044 eV/Å. The relaxation and the second sampling of k took 18 min of wall time on 16 CPU cores. Far apart the two are cheapest at charges 0 and 0, where they cost (6.839) + (0.000) + (−5.239) + (0.000) = 1.600 eV, counting each one's difference and its correction. Their binding energy is 1.600 − (1.088) = 0.51 ± 0.28 eV, where a positive value means that they attract. The error bar covers the k-points, the corrections and the three relaxations, and leaves out strain between images and the functional. An exchange adds and removes nothing, so the pair costs 1.09 eV under any conditions.

At the undoped crystal's Fermi level at 600 K a lone defect can take another charge. In their lowest charges there, the two cost 1.36 eV when Cr-rich and 1.36 eV when Cr-poor, so against those the neutral pair is bound by 0.27 and 0.27 eV. A charged pair wasn't tried, and could bind more.

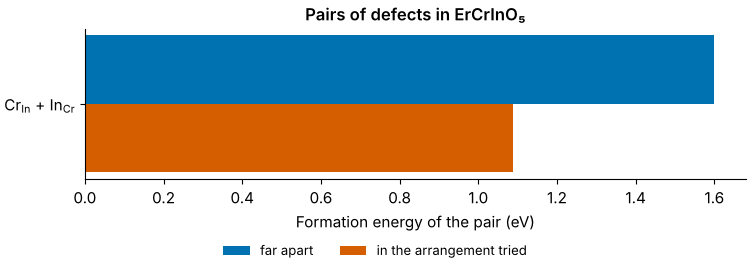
Each neutral pair's formation energy with its two defects far apart, and with the second on the nearest site of its kind to the first one's chosen site, which needn't be the closest pair in the crystal. The difference is their binding energy. A subscript is the site.

One arrangement of each pair was tried: the first defect on its chosen site, and the second on the nearest to that, which needn't be its own best. Another may bind more strongly.
